# Phonon polaritons: Cs3MgZnNiF9, polymorph F1

The nominal charges in Cs3MgZnNiF9 are Cs +1, Mg +2, Zn +2, Ni +2 and F -1.

## Ordering F1-8 (C2/m)

It stands for 67% of the polymorph at 300 K. Its modes are its own, so what follows isn't averaged with other orderings.

The modes are from r²SCAN+rVV10 with a Hubbard U of 3.97 eV on Ni, and the response to a field from HSE06, in our DFT code. The log of the vibrations tells of the spins and the U.

Light and a polar vibration of the same frequency mix into a phonon polariton. Its wave vector is k = 2πν√ε(ν), where ε(ν) is ε∞ plus each mode's S/(ν₀² − ν²). The strengths S follow from the Born charges and the modes, and are printed in the log of the infrared spectrum.

With ε∞ of 2.337, 2.323 and 2.328 along x, y and z, and without damping, these give the following. A dash marks a negative permittivity, at which no wave travels. Only the diagonal is used, which is approximate in a crystal of this low symmetry.

| cm⁻¹ | ε xx | ε yy | ε zz | k/2π along x, y, z's fields (cm⁻¹) |
| --- | --- | --- | --- | --- |
| 10.4 | 6.70 | 5.79 | 5.86 | 27 25 25 |
| 20.4 | 6.80 | 5.84 | 5.91 | 53 49 50 |
| 30.4 | 6.98 | 5.92 | 6.00 | 80 74 74 |
| 40.4 | 7.28 | 6.04 | 6.13 | 109 99 100 |
| 50.4 | 7.82 | 6.22 | 6.33 | 141 126 127 |
| 60.4 | 9.05 | 6.50 | 6.66 | 182 154 156 |
| 70.4 | 1.01 | 7.16 | 6.82 | 71 188 184 |
| 80.4 | 11.70 | 6.99 | 7.46 | 275 213 220 |
| 90.4 | -1924.43 | 8.22 | -99.51 | – 259 – |
| 100.4 | -1.75 | 10.55 | 9.77 | – 326 314 |
| 110.4 | 2.91 | 23.63 | 21.26 | 188 537 509 |
| 120.4 | 2.37 | -14.86 | -7.18 | 185 – – |
| 130.4 | 3.78 | 0.23 | 2.55 | 254 63 208 |
| 140.4 | 4.49 | 2.92 | 7.78 | 298 240 392 |
| 150.4 | 5.09 | 4.48 | -5.39 | 339 318 – |
| 160.4 | 5.80 | 34.96 | 1.84 | 386 948 217 |
| 170.4 | 6.37 | 4.71 | 2.66 | 430 370 278 |
| 180.4 | 8.28 | 1.74 | 3.82 | 519 238 353 |
| 190.4 | 8.85 | 6.40 | 4.73 | 567 482 414 |
| 200.4 | 16.93 | 14.64 | 6.42 | 824 767 508 |
| 210.4 | 0.64 | 1.31 | 8.03 | 169 241 596 |
| 220.4 | -4.58 | 34.51 | 8.37 | – 1295 638 |
| 230.4 | 1.39 | 1.00 | 2.73 | 272 230 380 |
| 240.4 | 4.93 | 4.62 | 6.26 | 534 517 601 |
| 250.4 | 2.26 | -0.07 | 10.14 | 377 – 797 |
| 260.4 | 2.58 | -9.31 | -1.24 | 418 – – |
| 270.4 | 5.42 | 0.29 | 12.97 | 630 147 974 |
| 280.4 | 6.44 | 0.69 | -0.64 | 712 233 – |
| 290.4 | 28.03 | 3.19 | 17.11 | 1537 518 1201 |
| 300.4 | 7.01 | -12.42 | -0.03 | 795 – – |
| 310.4 | -10.15 | 1.09 | 1.36 | – 324 362 |
| 320.4 | 7.52 | 2.22 | 2.73 | 879 477 530 |
| 330.4 | 67.59 | 2.97 | 7.34 | 2716 569 895 |
| 340.4 | -7.46 | 4.30 | 3.59 | – 706 645 |
| 350.4 | -2.82 | 3.45 | 3.68 | – 651 672 |
| 360.4 | 0.12 | 4.52 | 5.14 | 122 766 817 |
| 370.4 | 2.80 | 5.94 | 7.43 | 620 903 1010 |
| 380.4 | 3.67 | 1.07 | 14.18 | 729 393 1433 |
| 390.4 | 20.15 | 9.36 | -93.24 | 1753 1195 – |
| 400.4 | -9.57 | 23.03 | -7.34 | – 1921 – |
| 410.4 | -3.43 | -35.96 | -2.20 | – – – |
| 420.4 | -1.55 | -8.45 | 0.71 | – – 354 |
| 430.4 | 0.16 | -4.12 | 83.94 | 172 – 3943 |
| 440.4 | -9.22 | -2.33 | -2.16 | – – – |
| 450.4 | -0.83 | -1.34 | -5.48 | – – – |
| 460.4 | -0.02 | -0.71 | -1.07 | – – – |
| 470.4 | 0.60 | -0.27 | -0.36 | 364 – – |
| 480.4 | 13.54 | 0.06 | 0.05 | 1767 114 103 |
| 490.4 | -0.09 | 0.31 | 0.32 | – 273 278 |
| 500.4 | 0.37 | 0.51 | 0.53 | 305 358 366 |
| 510.4 | 0.60 | 0.68 | 0.70 | 395 421 428 |
| 520.4 | 0.76 | 0.82 | 0.84 | 454 471 478 |
| 530.4 | 0.89 | 0.94 | 0.96 | 500 513 520 |
| 540.4 | 0.99 | 1.04 | 1.06 | 538 551 556 |
| 550.4 | 1.08 | 1.13 | 1.15 | 573 584 589 |
| 560.4 | 1.16 | 1.20 | 1.22 | 604 615 620 |
| 570.4 | 1.23 | 1.27 | 1.29 | 633 644 648 |
| 580.4 | 1.29 | 1.34 | 1.35 | 660 671 675 |
| 590.4 | 1.35 | 1.39 | 1.41 | 685 696 700 |
| 600.4 | 1.40 | 1.44 | 1.45 | 710 721 724 |
| 610.4 | 1.44 | 1.49 | 1.50 | 734 744 747 |

Where some of the whole tensor's principal values are negative and others positive the crystal is hyperbolic, and guides light on cones. These are the ranges over which the number of negative values stays the same, leaving out those narrower than 3 cm⁻¹:

| From (cm⁻¹) | To (cm⁻¹) | Signs |
| --- | --- | --- |
| 90 | 98 | one principal value negative |
| 98 | 104 | one principal value negative |
| 118 | 126 | two negative |
| 126 | 130 | one principal value negative |
| 147 | 156 | one principal value negative |
| 205 | 209 | two negative |
| 216 | 221 | one principal value negative |
| 222 | 225 | all three negative |
| 225 | 229 | two negative |
| 257 | 264 | two negative |
| 264 | 269 | one principal value negative |
| 273 | 277 | one principal value negative |
| 291 | 299 | one principal value negative |
| 302 | 306 | one principal value negative |
| 308 | 314 | one principal value negative |
| 332 | 342 | one principal value negative |
| 344 | 362 | one principal value negative |
| 389 | 393 | one principal value negative |
| 393 | 407 | two negative |
| 407 | 418 | all three negative |
| 418 | 431 | two negative |
| 432 | 440 | two negative |
| 440 | 445 | all three negative |
| 445 | 449 | two negative |
| 449 | 460 | all three negative |
| 460 | 478 | two negative |
| 481 | 492 | one principal value negative |

A flat face binds a surface polariton near where ε rises through −1, and a small sphere resonates where it rises through −2. Taking each axis as if it were isotropic, and leaving out crossings that lie within 1 cm⁻¹ of a mode with strength along that axis:

| Axis | ε = −1 (cm⁻¹) | ε = −2 (cm⁻¹) |
| --- | --- | --- |
| x | 70, 101, 210, 225, 248, 256, 294, 313, 356, 377, 425, 447, 485 | 100, 210, 224, 248, 256, 294, 312, 353, 417, 444, 483 |
| y | 116, 128, 163, 179, 209, 227, 250, 267, 279, 304, 455 | 116, 126, 162, 179, 208, 226, 250, 265, 303, 443 |
| z | 124, 154, 218, 225, 261, 280, 298, 333, 415, 443, 461 | 123, 153, 218, 225, 260, 279, 296, 333, 411, 441, 455 |

With a break of under 0.5 cm⁻¹ taken as none, the widest band in which ε is under −1 is 393.4–424.6 cm⁻¹ along x, 406.7–455.4 cm⁻¹ along y and 389.3–414.6 cm⁻¹ along z. Such a band can end within 1 cm⁻¹ of a mode, and so at a crossing that the table leaves out.

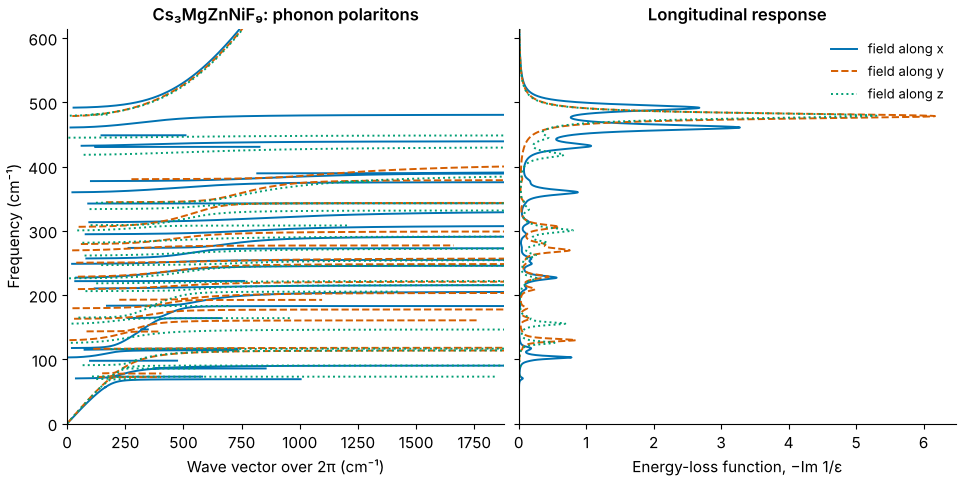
Left: the dispersion of light in ordering F1-8 (C2/m), without damping, for a field along each Cartesian axis. No wave travels where a curve is missing. Right: the energy-loss function with the assumed widths, which peaks at the longitudinal frequencies.

The widest ranges over which it is hyperbolic without a break, on a grid with steps of 0.10 cm⁻¹, are 460–479, 343–362 and 389–407 cm⁻¹.

## Ordering S5 (P2_1/m)

It stands for 17% of the polymorph at 300 K. Its modes are its own, so what follows isn't averaged with other orderings.

The modes are from r²SCAN+rVV10 with a Hubbard U of 3.97 eV on Ni, and the response to a field from HSE06, in our DFT code. The log of the vibrations tells of the spins and the U.

Light and a polar vibration of the same frequency mix into a phonon polariton. Its wave vector is k = 2πν√ε(ν), where ε(ν) is ε∞ plus each mode's S/(ν₀² − ν²). The strengths S follow from the Born charges and the modes, and are printed in the log of the infrared spectrum.

With ε∞ of 2.336, 2.328 and 2.329 along x, y and z, and without damping, these give the following. A dash marks a negative permittivity, at which no wave travels. Only the diagonal is used, which is approximate in a crystal of this low symmetry.

| cm⁻¹ | ε xx | ε yy | ε zz | k/2π along x, y, z's fields (cm⁻¹) |
| --- | --- | --- | --- | --- |
| 10.4 | 6.59 | 5.84 | 5.98 | 27 25 25 |
| 20.4 | 6.68 | 5.88 | 6.04 | 53 49 50 |
| 30.4 | 6.84 | 5.96 | 6.14 | 80 74 75 |
| 40.4 | 7.13 | 6.09 | 6.30 | 108 100 101 |
| 50.4 | 7.62 | 6.27 | 6.55 | 139 126 129 |
| 60.4 | 8.79 | 6.56 | 7.04 | 179 155 160 |
| 70.4 | 2.62 | 7.26 | 6.08 | 114 190 174 |
| 80.4 | 11.23 | 7.22 | 8.11 | 269 216 229 |
| 90.4 | 16.04 | 8.28 | 9.77 | 362 260 283 |
| 100.4 | -0.13 | 10.70 | 8.23 | – 328 288 |
| 110.4 | 5.87 | 21.23 | 19.82 | 267 509 491 |
| 120.4 | 0.36 | 6.11 | -8.07 | 72 298 – |
| 130.4 | 3.38 | -4.35 | 2.52 | 240 – 207 |
| 140.4 | 4.70 | 3.41 | 16.32 | 304 259 567 |
| 150.4 | 4.97 | -5.80 | 1.49 | 335 – 184 |
| 160.4 | 7.23 | 2.58 | 3.42 | 431 257 297 |
| 170.4 | 6.35 | 3.94 | 4.65 | 429 338 367 |
| 180.4 | 4.09 | 6.57 | 3.25 | 365 462 325 |
| 190.4 | 8.26 | 6.73 | 6.42 | 547 494 482 |
| 200.4 | 15.02 | 26.69 | 11.74 | 777 1035 687 |
| 210.4 | -74.95 | 3.94 | -40.75 | – 418 – |
| 220.4 | 1.17 | 12.23 | 1.19 | 238 771 240 |
| 230.4 | 2.14 | 29.99 | 3.15 | 337 1262 409 |
| 240.4 | 19.24 | 2.40 | 5.56 | 1055 372 567 |
| 250.4 | 6.70 | 0.10 | 15.59 | 648 80 989 |
| 260.4 | -0.03 | 3.51 | -2.33 | – 488 – |
| 270.4 | 4.40 | 5.26 | 4.66 | 567 620 583 |
| 280.4 | -8.89 | 18.88 | -41.58 | – 1218 – |
| 290.4 | 6.91 | -4.60 | 1.02 | 764 – 293 |
| 300.4 | -6.12 | -0.01 | -4.76 | – – – |
| 310.4 | -2.24 | 1.45 | 1.61 | – 373 394 |
| 320.4 | 6.55 | 2.34 | 3.67 | 820 490 614 |
| 330.4 | 25.76 | 3.10 | 9.00 | 1677 582 991 |
| 340.4 | -13.63 | 3.98 | -0.48 | – 679 – |
| 350.4 | -3.46 | 5.39 | 2.88 | – 814 594 |
| 360.4 | -0.20 | 15.02 | 5.56 | – 1397 850 |
| 370.4 | 0.40 | 4.76 | 5.29 | 235 808 852 |
| 380.4 | 2.48 | 19.06 | 9.91 | 600 1661 1198 |
| 390.4 | 2.40 | -2.51 | -23.16 | 605 – – |
| 400.4 | 13.48 | 4.43 | 2.74 | 1470 843 663 |
| 410.4 | -11.85 | 25.50 | -7.10 | – 2072 – |
| 420.4 | -3.43 | -11.30 | -1.48 | – – – |
| 430.4 | -1.27 | -4.16 | 4.72 | – – 935 |
| 440.4 | 2.61 | -2.16 | -2.66 | 712 – – |
| 450.4 | -1.00 | -1.17 | -0.66 | – – – |
| 460.4 | 0.07 | -0.57 | 4.58 | 122 – 985 |
| 470.4 | 0.49 | -0.15 | -0.67 | 330 – – |
| 480.4 | -5.05 | 0.16 | -0.08 | – 190 – |
| 490.4 | -0.01 | 0.39 | 0.27 | – 308 257 |
| 500.4 | 0.38 | 0.58 | 0.50 | 309 382 355 |
| 510.4 | 0.60 | 0.74 | 0.68 | 395 439 421 |
| 520.4 | 0.76 | 0.87 | 0.82 | 453 486 472 |
| 530.4 | 0.89 | 0.98 | 0.94 | 499 526 515 |
| 540.4 | 0.99 | 1.08 | 1.04 | 538 561 552 |
| 550.4 | 1.08 | 1.16 | 1.13 | 573 594 586 |
| 560.4 | 1.16 | 1.24 | 1.21 | 604 623 616 |
| 570.4 | 1.23 | 1.30 | 1.28 | 633 651 645 |
| 580.4 | 1.29 | 1.36 | 1.34 | 660 677 671 |
| 590.4 | 1.35 | 1.42 | 1.39 | 686 702 697 |
| 600.4 | 1.40 | 1.46 | 1.44 | 711 726 721 |
| 610.4 | 1.45 | 1.51 | 1.49 | 734 750 745 |

Where some of the whole tensor's principal values are negative and others positive the crystal is hyperbolic, and guides light on cones. These are the ranges over which the number of negative values stays the same, leaving out those narrower than 3 cm⁻¹:

| From (cm⁻¹) | To (cm⁻¹) | Signs |
| --- | --- | --- |
| 92 | 104 | one principal value negative |
| 118 | 125 | one principal value negative |
| 127 | 135 | one principal value negative |
| 149 | 153 | one principal value negative |
| 201 | 205 | one principal value negative |
| 206 | 210 | one principal value negative |
| 210 | 216 | two negative |
| 216 | 221 | one principal value negative |
| 231 | 238 | one principal value negative |
| 246 | 250 | one principal value negative |
| 256 | 265 | one principal value negative |
| 266 | 270 | one principal value negative |
| 280 | 283 | one principal value negative |
| 283 | 289 | two negative |
| 289 | 299 | one principal value negative |
| 301 | 305 | one principal value negative |
| 307 | 313 | one principal value negative |
| 334 | 362 | one principal value negative |
| 365 | 369 | one principal value negative |
| 383 | 388 | one principal value negative |
| 388 | 393 | two negative |
| 393 | 405 | one principal value negative |
| 405 | 413 | two negative |
| 414 | 422 | all three negative |
| 422 | 433 | two negative |
| 433 | 437 | all three negative |
| 437 | 442 | two negative |
| 442 | 455 | all three negative |
| 455 | 461 | two negative |
| 462 | 475 | two negative |
| 475 | 479 | one principal value negative |
| 482 | 491 | one principal value negative |

A flat face binds a surface polariton near where ε rises through −1, and a small sphere resonates where it rises through −2. Taking each axis as if it were isotropic, and leaving out crossings that lie within 1 cm⁻¹ of a mode with strength along that axis:

| Axis | ε = −1 (cm⁻¹) | ε = −2 (cm⁻¹) |
| --- | --- | --- |
| x | 89, 99, 115, 119, 207, 218, 225, 242, 260, 281, 301, 311, 358, 367, 389, 432, 450, 483 | 89, 98, 115, 119, 207, 217, 225, 242, 259, 281, 301, 311, 354, 366, 426, 446, 482 |
| y | 118, 133, 145, 152, 204, 224, 237, 249, 297, 365, 392, 453 | 118, 132, 145, 151, 204, 224, 236, 248, 294, 365, 391, 442 |
| z | 116, 124, 146, 208, 217, 261, 287, 302, 340, 366, 398, 422, 448, 468 | 116, 123, 145, 208, 216, 261, 286, 301, 339, 397, 419, 465 |

With a break of under 0.5 cm⁻¹ taken as none, the widest band in which ε is under −1 is 405.2–431.8 cm⁻¹ along x, 413.5–452.9 cm⁻¹ along y and 405.2–421.9 cm⁻¹ along z. Such a band can end within 1 cm⁻¹ of a mode, and so at a crossing that the table leaves out.

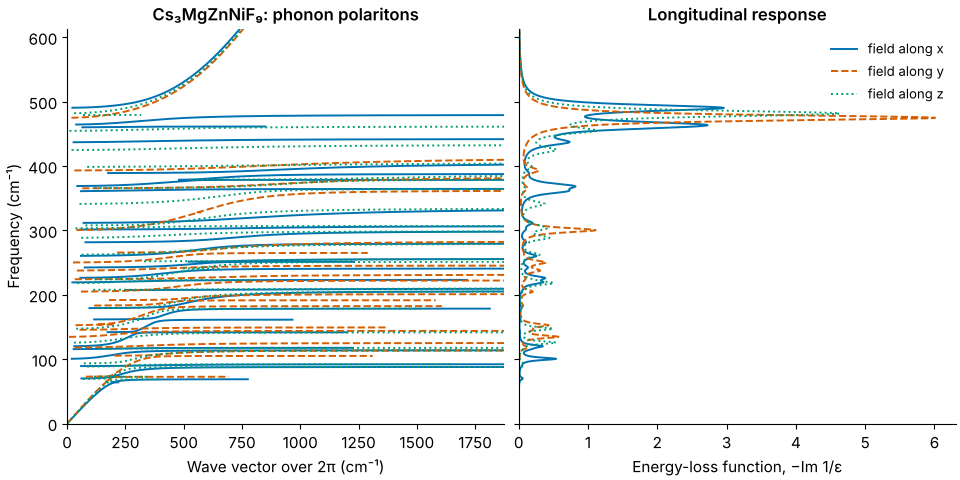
Left: the dispersion of light in ordering S5 (P2_1/m), without damping, for a field along each Cartesian axis. No wave travels where a curve is missing. Right: the energy-loss function with the assumed widths, which peaks at the longitudinal frequencies.

The widest ranges over which it is hyperbolic without a break, on a grid with steps of 0.10 cm⁻¹, are 334–365, 383–413 and 462–491 cm⁻¹.

## Ordering F1-200 (P1)

It stands for 12% of the polymorph at 300 K. Its modes are its own, so what follows isn't averaged with other orderings.

The modes are from r²SCAN+rVV10 with a Hubbard U of 3.97 eV on Ni, and the response to a field from HSE06, in our DFT code. The log of the vibrations tells of the spins and the U.

Light and a polar vibration of the same frequency mix into a phonon polariton. Its wave vector is k = 2πν√ε(ν), where ε(ν) is ε∞ plus each mode's S/(ν₀² − ν²). The strengths S follow from the Born charges and the modes, and are printed in the log of the infrared spectrum.

With ε∞ of 2.337, 2.324 and 2.329 along x, y and z, and without damping, these give the following. A dash marks a negative permittivity, at which no wave travels. Only the diagonal is used, which is approximate in a crystal of this low symmetry.

| cm⁻¹ | ε xx | ε yy | ε zz | k/2π along x, y, z's fields (cm⁻¹) |
| --- | --- | --- | --- | --- |
| 10.4 | 6.54 | 5.80 | 5.90 | 27 25 25 |
| 20.4 | 6.63 | 5.84 | 5.96 | 53 49 50 |
| 30.4 | 6.79 | 5.93 | 6.05 | 79 74 75 |
| 40.4 | 7.06 | 6.06 | 6.20 | 107 99 101 |
| 50.4 | 7.53 | 6.26 | 6.44 | 138 126 128 |
| 60.4 | 8.52 | 6.51 | 6.86 | 176 154 158 |
| 70.4 | -13.39 | 6.31 | 3.99 | – 177 141 |
| 80.4 | 11.60 | 7.23 | 7.71 | 274 216 223 |
| 90.4 | -67.78 | 4.81 | -5.19 | – 198 – |
| 100.4 | -2.40 | 9.22 | 8.16 | – 305 287 |
| 110.4 | 5.69 | 23.02 | 20.55 | 263 530 500 |
| 120.4 | -0.84 | -16.30 | -5.27 | – – – |
| 130.4 | 3.10 | 0.12 | 0.39 | 230 45 81 |
| 140.4 | 3.63 | 3.38 | 0.05 | 268 258 30 |
| 150.4 | 4.74 | 3.72 | 3.09 | 327 290 264 |
| 160.4 | 6.16 | 7.57 | 5.86 | 398 441 388 |
| 170.4 | 6.12 | 4.16 | 3.75 | 421 347 330 |
| 180.4 | 8.71 | 3.89 | 4.42 | 532 356 379 |
| 190.4 | 12.27 | 5.87 | 6.01 | 667 461 467 |
| 200.4 | 21.77 | 8.70 | 9.00 | 935 591 601 |
| 210.4 | 12.18 | 4.17 | 0.55 | 734 430 157 |
| 220.4 | -9.61 | -2.62 | 4.88 | – – 487 |
| 230.4 | 2.88 | 3.86 | -22.99 | 391 452 – |
| 240.4 | -19.10 | 6.75 | -25.29 | – 625 – |
| 250.4 | 6.53 | -9.92 | -4.84 | 640 – – |
| 260.4 | 1.19 | -1.61 | 2.88 | 285 – 442 |
| 270.4 | 7.40 | -0.31 | 335.83 | 736 – 4955 |
| 280.4 | 18.34 | 88.88 | 1.37 | 1201 2643 328 |
| 290.4 | 8.82 | 0.85 | 0.93 | 863 267 280 |
| 300.4 | 17.00 | 29.47 | 2.00 | 1238 1631 425 |
| 310.4 | -13.19 | 0.88 | -0.03 | – 292 – |
| 320.4 | 7.00 | 3.26 | 3.25 | 848 579 577 |
| 330.4 | 17.11 | 4.15 | 5.97 | 1367 673 807 |
| 340.4 | -6.68 | 3.43 | 0.80 | – 631 305 |
| 350.4 | -0.04 | 5.59 | 3.02 | – 829 609 |
| 360.4 | 6.16 | 11.59 | -8.83 | 894 1227 – |
| 370.4 | -11.64 | 5.36 | 4.26 | – 858 764 |
| 380.4 | -0.14 | 5.37 | 20.69 | – 881 1730 |
| 390.4 | -28.48 | -87.92 | -12.71 | – – – |
| 400.4 | 22.23 | 55.07 | 16.56 | 1888 2971 1629 |
| 410.4 | -8.24 | -4.09 | -11.62 | – – – |
| 420.4 | -3.81 | -4.68 | -22.29 | – – – |
| 430.4 | -0.99 | -7.80 | -4.81 | – – – |
| 440.4 | -3.76 | -2.19 | -1.70 | – – – |
| 450.4 | -0.54 | -1.04 | -0.91 | – – – |
| 460.4 | 0.04 | -0.76 | -0.35 | 91 – – |
| 470.4 | 0.58 | 0.04 | -0.38 | 357 95 – |
| 480.4 | 5.72 | 0.61 | 1.02 | 1149 374 486 |
| 490.4 | -0.03 | 0.17 | 0.25 | – 201 248 |
| 500.4 | 0.42 | 0.45 | 0.51 | 324 336 357 |
| 510.4 | 0.64 | 0.65 | 0.69 | 408 410 423 |
| 520.4 | 0.79 | 0.80 | 0.83 | 464 465 474 |
| 530.4 | 0.92 | 0.92 | 0.95 | 508 509 516 |
| 540.4 | 1.02 | 1.03 | 1.05 | 546 548 553 |
| 550.4 | 1.11 | 1.12 | 1.14 | 579 582 587 |
| 560.4 | 1.18 | 1.20 | 1.21 | 609 613 617 |
| 570.4 | 1.25 | 1.27 | 1.28 | 638 642 645 |
| 580.4 | 1.31 | 1.33 | 1.34 | 665 670 672 |
| 590.4 | 1.37 | 1.39 | 1.40 | 690 695 697 |
| 600.4 | 1.41 | 1.44 | 1.45 | 714 720 722 |
| 610.4 | 1.46 | 1.48 | 1.49 | 738 743 745 |

Where some of the whole tensor's principal values are negative and others positive the crystal is hyperbolic, and guides light on cones. These are the ranges over which the number of negative values stays the same, leaving out those narrower than 3 cm⁻¹:

| From (cm⁻¹) | To (cm⁻¹) | Signs |
| --- | --- | --- |
| 93 | 97 | one principal value negative |
| 100 | 105 | one principal value negative |
| 124 | 130 | two negative |
| 240 | 244 | one principal value negative |
| 288 | 291 | one principal value negative |
| 293 | 297 | one principal value negative |
| 307 | 314 | one principal value negative |
| 337 | 341 | one principal value negative |
| 342 | 349 | one principal value negative |
| 367 | 374 | one principal value negative |
| 376 | 379 | one principal value negative |
| 386 | 389 | two negative |
| 401 | 405 | one principal value negative |
| 410 | 414 | two negative |
| 414 | 418 | all three negative |
| 429 | 433 | all three negative |
| 434 | 437 | two negative |
| 447 | 451 | all three negative |
| 457 | 464 | two negative |
| 467 | 471 | two negative |
| 471 | 476 | one principal value negative |
| 476 | 479 | two negative |
| 484 | 493 | one principal value negative |

A flat face binds a surface polariton near where ε rises through −1, and a small sphere resonates where it rises through −2. Taking each axis as if it were isotropic, and leaving out crossings that lie within 1 cm⁻¹ of a mode with strength along that axis:

| Axis | ε = −1 (cm⁻¹) | ε = −2 (cm⁻¹) |
| --- | --- | --- |
| x | 225, 242, 316, 323, 348, 382, 393, 403, 419, 430, 446, 485 | 217, 224, 242, 316, 323, 346, 392, 402, 417, 423, 483 |
| y | 128, 217, 219, 245, 261, 283, 289, 363, 392, 403, 406, 411, 459, 477 | 127, 216, 245, 258, 260, 269, 363, 392, 403, 406, 411, 436, 441 |
| z | 128, 210, 232, 242, 276, 290, 295, 310, 392, 417, 426, 457, 468 | 127, 232, 242, 276, 289, 295, 309, 389, 391, 417, 426, 436 |

With a break of under 0.5 cm⁻¹ taken as none, the widest band in which ε is under −1 is 333.9–347.9 cm⁻¹ along x, 118.1–128.3 cm⁻¹ along y and 427.0–436.8 cm⁻¹ along z. Such a band can end within 1 cm⁻¹ of a mode, and so at a crossing that the table leaves out.

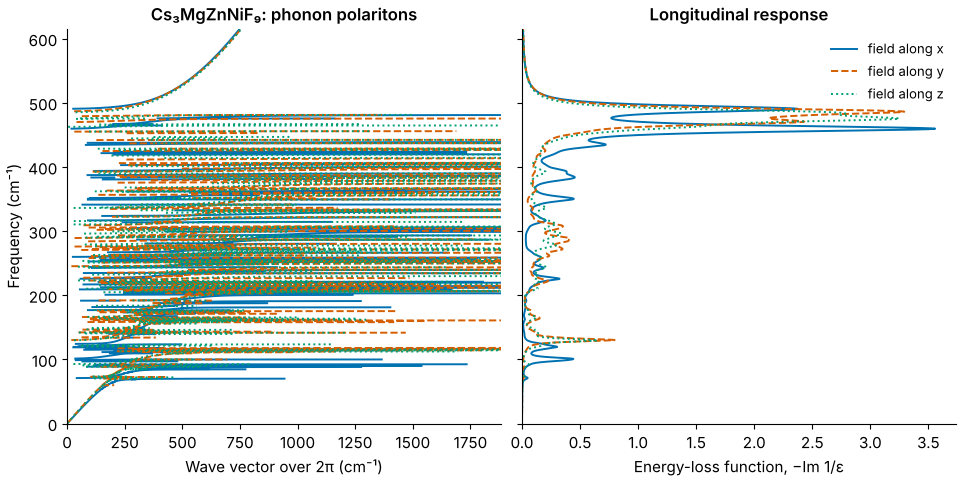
Left: the dispersion of light in ordering F1-200 (P1), without damping, for a field along each Cartesian axis. No wave travels where a curve is missing. Right: the energy-loss function with the assumed widths, which peaks at the longitudinal frequencies.

The widest ranges over which it is hyperbolic without a break, on a grid with steps of 0.10 cm⁻¹, are 457–493, 367–395 and 116–131 cm⁻¹.
